# Inelastic neutron scattering: Cr2Se2O7, polymorph S2

The nominal charges in Cr2Se2O7 are Cr +3, Se +4 and O -2.

The phonons here are calculated in the learned interatomic potential that was used for the structure search.

A neutron that creates a phonon loses that phonon's energy, so the scattering at each momentum transfer Q maps the spectrum. For one mode of angular frequency ω and eigenvector e, the strength is |Σ b·exp(−Q·U·Q/2)·(Q·e)/√m|²·(n + 1)·ħ/(2ω). Σ runs over the primitive cell's N atoms, b is the natural element's coherent scattering length in pymatgen's table, U the atom's mean square displacement, m its mass and n the mode's occupation. The dynamical matrix is taken at Q with the atoms' positions in its phases, so e already holds the phase factor through which the atoms interfere. S(Q, E) is the sum of the strengths in an energy bin, averaged over the directions of Q, and divided by N and by the bin's width. Modes under 0.1 THz are left out.

## Polymorph S2

The phonons are the learned potential's, from a supercell of 2860 atoms. In each of 40 shells of Q, 0.25 1/Å thick, 100 vectors were drawn at random. The table gives S(Q, E) in thousandths of fm² per meV and atom, averaged over ranges of Q in 1/Å. Empty rows are skipped. Below the optical modes the scattering comes from few of the vectors, and is the least sure. Warming fills the low modes, but its thermal factor also weakens every one-phonon line, so the warm spectrum can lie under the cold one at high energies.

| Energy (meV) | 20 K, Q 0 to 2 | 20 K, Q 2 to 4 | 20 K, Q 4 to 6 | 20 K, Q 6 to 8 | 20 K, Q 8 to 10 | 300 K, Q 2 to 10 |
| --- | --- | --- | --- | --- | --- | --- |
| 0.0 to 2.6 | 0.1 | 1.8 | 3.7 | 3.7 | 7.5 | 30.8 |
| 2.6 to 5.2 | 0.5 | 3.2 | 11.6 | 31.5 | 43.2 | 109.2 |
| 5.2 to 7.8 | 0.8 | 8.0 | 28.0 | 53.3 | 63.5 | 130.6 |
| 7.8 to 10.4 | 1.9 | 15.0 | 48.4 | 69.5 | 128.7 | 164.0 |
| 10.4 to 13.0 | 2.4 | 20.7 | 64.5 | 104.4 | 160.5 | 178.9 |
| 13.0 to 15.6 | 2.3 | 16.2 | 49.9 | 84.0 | 128.3 | 122.9 |
| 15.6 to 18.2 | 2.9 | 19.5 | 60.7 | 101.9 | 149.9 | 130.3 |
| 18.2 to 20.8 | 1.8 | 14.6 | 42.2 | 72.5 | 111.5 | 86.7 |
| 20.8 to 23.4 | 1.5 | 13.3 | 37.3 | 64.8 | 99.5 | 71.3 |
| 23.4 to 26.0 | 1.5 | 15.7 | 40.0 | 72.3 | 103.0 | 71.1 |
| 26.0 to 28.6 | 1.0 | 9.9 | 26.1 | 52.0 | 73.9 | 47.2 |
| 28.6 to 31.2 | 1.0 | 10.2 | 26.8 | 48.8 | 70.8 | 43.4 |
| 31.2 to 33.8 | 1.5 | 14.2 | 34.0 | 61.4 | 95.2 | 54.0 |
| 33.8 to 36.4 | 1.4 | 12.0 | 32.4 | 58.7 | 87.8 | 48.7 |
| 36.4 to 39.0 | 1.0 | 7.7 | 20.0 | 37.0 | 53.3 | 29.5 |
| 39.0 to 41.6 | 0.7 | 6.3 | 14.4 | 27.6 | 41.7 | 21.8 |
| 41.6 to 44.2 | 0.6 | 4.2 | 11.0 | 19.1 | 31.1 | 15.6 |
| 44.2 to 46.8 | 0.7 | 5.9 | 15.0 | 29.7 | 41.2 | 21.9 |
| 46.8 to 49.4 | 0.9 | 5.9 | 15.6 | 28.5 | 42.2 | 21.4 |
| 49.4 to 52.0 | 1.3 | 9.7 | 25.0 | 45.9 | 65.1 | 33.2 |
| 52.0 to 54.6 | 0.8 | 5.5 | 14.7 | 26.6 | 40.8 | 19.9 |
| 54.6 to 57.1 | 0.6 | 4.8 | 12.5 | 21.9 | 36.0 | 16.5 |
| 57.1 to 59.7 | 0.5 | 3.9 | 10.4 | 17.9 | 27.3 | 13.0 |
| 59.7 to 62.3 | 0.5 | 3.4 | 8.4 | 15.1 | 25.0 | 11.6 |
| 62.3 to 64.9 | 1.2 | 6.7 | 18.9 | 31.6 | 50.8 | 23.2 |
| 64.9 to 67.5 | 1.6 | 8.8 | 21.9 | 37.8 | 57.5 | 27.4 |
| 67.5 to 70.1 | 0.3 | 1.6 | 4.0 | 7.5 | 12.1 | 5.4 |
| 70.1 to 72.7 | 0.6 | 4.2 | 10.9 | 17.9 | 28.4 | 13.4 |
| 72.7 to 75.3 | 0.8 | 4.5 | 13.0 | 22.5 | 33.0 | 15.9 |
| 75.3 to 77.9 | 0.2 | 1.5 | 4.0 | 7.3 | 11.6 | 5.3 |
| 77.9 to 80.5 | 0.3 | 2.2 | 5.3 | 9.9 | 15.7 | 7.1 |
| 80.5 to 83.1 | 0.4 | 2.6 | 6.6 | 12.9 | 18.6 | 8.8 |
| 83.1 to 85.7 | 0.5 | 4.3 | 11.0 | 21.5 | 31.2 | 14.4 |
| 85.7 to 88.3 | 0.5 | 3.4 | 7.4 | 14.0 | 22.8 | 9.9 |
| 88.3 to 90.9 | 0.4 | 3.0 | 6.6 | 13.1 | 19.4 | 8.6 |
| 90.9 to 93.5 | 0.4 | 2.3 | 5.6 | 11.0 | 15.7 | 7.0 |
| 93.5 to 96.1 | 0.3 | 2.5 | 5.4 | 10.8 | 14.8 | 6.7 |
| 96.1 to 98.7 | 0.5 | 3.4 | 7.3 | 13.5 | 19.4 | 8.8 |
| 98.7 to 101.3 | 0.3 | 1.2 | 3.2 | 6.0 | 9.3 | 4.0 |
| 101.3 to 103.9 | 0.6 | 2.2 | 5.2 | 10.3 | 14.5 | 6.1 |
| 103.9 to 106.5 | 0.9 | 3.6 | 8.8 | 17.5 | 25.3 | 10.9 |
| 106.5 to 109.1 | 0.4 | 2.0 | 4.3 | 8.7 | 12.7 | 5.4 |
| 109.1 to 111.7 | 0.2 | 0.7 | 1.7 | 3.2 | 4.8 | 2.1 |

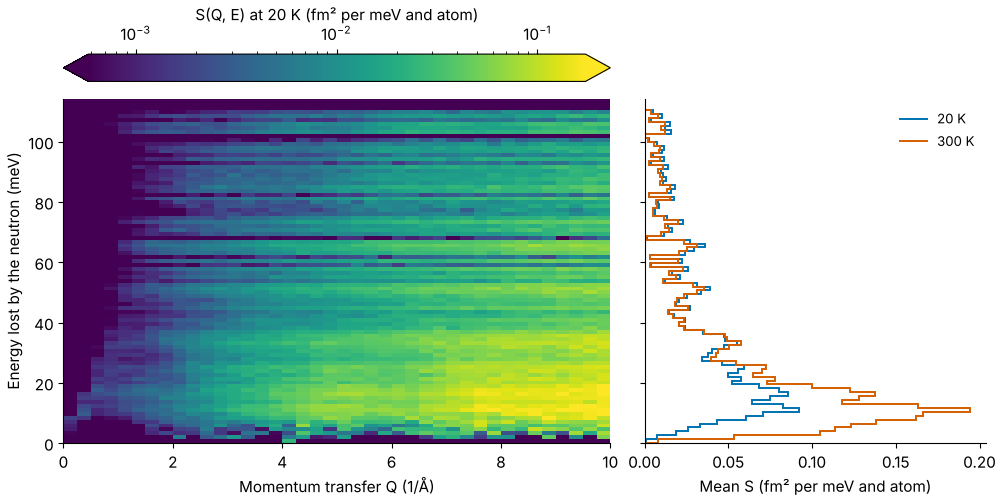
The coherent one-phonon scattering by a powder of S2 at 20 K (left, on a logarithmic scale), and its mean over Q from 2 to 10 1/Å at two temperatures (right). The speckle comes from sampling 100 vectors in each shell of Q.

These are the peaks of the mean spectrum at 20 K. A peak is a bin, 1.30 meV wide, that stands over three combined standard errors above the dip between it and any higher one. The search starts after the first bin that lies wholly above 0.1 THz, and at most the ten highest are listed.

| Energy (meV) | THz | S (fm² per meV and atom) | Standard error of S over ten batches of directions |
| --- | --- | --- | --- |
| 11.0 | 2.67 | 0.0924 | ±0.0024 |
| 16.2 | 3.93 | 0.0855 | ±0.0017 |
| 21.4 | 5.18 | 0.0576 | ±0.0013 |
| 25.3 | 6.12 | 0.0595 | ±0.0010 |
| 33.1 | 8.01 | 0.0549 | ±0.0011 |
| 40.9 | 9.89 | 0.0242 | ±0.0008 |
| 44.8 | 10.83 | 0.0270 | ±0.0004 |
| 51.3 | 12.41 | 0.0390 | ±0.0006 |
| 57.8 | 13.98 | 0.0260 | ±0.0004 |
| 65.6 | 15.86 | 0.0359 | ±0.0008 |

## Limits

The bars cover the sampling alone. Incoherent scattering, absorption, scattering by several phonons and the modes' widths are left out, as is which Q and E an instrument can reach. No separate long-range electric term is added to the phonons, so the splitting of longitudinal from transverse optical modes is missing at Γ and rough near it. The potential has no spins, and magnetic scattering is left out.
